# Thermal expansion and heat capacity: Sc2SnI8, polymorph F1

The nominal charges in Sc2SnI8 are Sc +3, Sn +2 and I -1.

The phonons here are calculated in the learned interatomic potential that was used for the structure search.

A harmonic crystal doesn't expand. A real one does because its frequencies change with strain, so that straining it can lower the phonons' free energy at the cost of some elastic energy. Two routes are taken. The first expands to first order about the static structure, which gives every direction. The second finds the least of the free energy over several volumes, which also gives the bulk modulus against temperature, but it keeps the static shape of the cell at each volume. Neither includes the change of frequency that the phonons' own amplitudes bring.

Polymorph F1's values are those of ordering F1-1 (P-1, 22 atoms) alone. It stands for 100% of the weight at 300 K, which is its own and that of any other orderings that weren't calculated and are assigned to it. It is periodic, so disorder among the sites isn't included.

## Polymorph F1

The ordering (P-1, 22 atoms) was taken from DFT and relaxed again in the learned potential, since phonons need a structure at rest in the forces that are used. Its volume went from 39.310 to 38.187 Å³ per atom, a change of −2.9%, and the furthest that an atom moved within the cell was 0.036 Å. The conventional cell is then a = 7.332, b = 7.943 and c = 16.746 Å, with α = 78.2°, β = 77.4° and γ = 62.8°.

The force constants come from moving each of the 22 atoms of the primitive cell by ±0.02 Å along three axes, in a supercell of 1144 atoms whose shortest repeat is 37.1 Å. On a mesh of 12×12×6 wave vectors, which avoids Γ, the frequencies reach 8.05 THz and average 3.01 THz. As interpolated, the lowest is imaginary, at 0.09i THz, and the 0.01% of the modes that are imaginary or under 0.1 THz are left out of every sum.

The softest interpolated modes were calculated again in supercells that hold their wave vectors, which are given in the conventional cell's reciprocal axes.

| q | Atoms in the supercell | Lowest mode as interpolated (THz) | Calculated directly (THz) |
| --- | --- | --- | --- |
| (−1/18, −1/9, 1/9) | 396 | 0.12i | 0.20 |

The mesh's modes are spread as follows, per atom of the crystal. Each mode is divided among the elements by their shares of its kinetic energy.

| Frequency (THz) | All | Sc | Sn | I |
| --- | --- | --- | --- | --- |
| 0.00 to 0.27 | 0.0042 | 0.0003 | 0.0004 | 0.0035 |
| 0.27 to 0.54 | 0.0297 | 0.0020 | 0.0033 | 0.0244 |
| 0.54 to 0.80 | 0.1427 | 0.0065 | 0.0197 | 0.1165 |
| 0.80 to 1.07 | 0.1599 | 0.0069 | 0.0187 | 0.1343 |
| 1.07 to 1.34 | 0.1916 | 0.0071 | 0.0168 | 0.1676 |
| 1.34 to 1.61 | 0.2029 | 0.0075 | 0.0141 | 0.1812 |
| 1.61 to 1.88 | 0.2731 | 0.0134 | 0.0211 | 0.2386 |
| 1.88 to 2.15 | 0.2322 | 0.0117 | 0.0271 | 0.1934 |
| 2.15 to 2.41 | 0.2105 | 0.0133 | 0.0140 | 0.1832 |
| 2.41 to 2.68 | 0.1736 | 0.0100 | 0.0106 | 0.1531 |
| 2.68 to 2.95 | 0.1769 | 0.0011 | 0.0065 | 0.1693 |
| 2.95 to 3.22 | 0.2125 | 0.0015 | 0.0073 | 0.2037 |
| 3.22 to 3.49 | 0.0818 | 0.0011 | 0.0244 | 0.0563 |
| 3.49 to 3.76 | 0.2508 | 0.0032 | 0.0292 | 0.2184 |
| 3.76 to 4.02 | 0.0977 | 0.0031 | 0.0421 | 0.0526 |
| 4.02 to 4.29 | 0.0141 | 0.0005 | 0.0071 | 0.0065 |
| 5.10 to 5.37 | 0.0431 | 0.0341 | 0.0008 | 0.0082 |
| 5.37 to 5.63 | 0.0478 | 0.0370 | 0.0020 | 0.0087 |
| 5.63 to 5.90 | 0.0077 | 0.0064 | 0.0001 | 0.0012 |
| 5.90 to 6.17 | 0.0663 | 0.0547 | 0.0009 | 0.0108 |
| 6.17 to 6.44 | 0.0491 | 0.0407 | 0.0015 | 0.0070 |
| 6.44 to 6.71 | 0.0957 | 0.0794 | 0.0029 | 0.0134 |
| 6.71 to 6.98 | 0.0478 | 0.0400 | 0.0012 | 0.0066 |
| 6.98 to 7.24 | 0.0431 | 0.0376 | 0.0003 | 0.0053 |
| 7.24 to 7.51 | 0.0824 | 0.0721 | 0.0003 | 0.0100 |
| 7.51 to 7.78 | 0.0458 | 0.0400 | 0.0002 | 0.0056 |
| 7.78 to 8.05 | 0.0166 | 0.0143 | 0.0001 | 0.0022 |

### Heat capacity and entropy

With x = hν/kT, a mode adds k·x²eˣ/(eˣ − 1)² to the heat capacity, k[x/(eˣ − 1) − ln(1 − e⁻ˣ)] to the entropy, and hν/2 + kT ln(1 − e⁻ˣ) to the free energy. These are averaged over the mesh, and given per atom. The mean square frequency is 12.74 THz², which corresponds to a Debye temperature of (h/k)·√(5⟨ν²⟩/3) = 221 K.

| T (K) | Free energy (meV) | Energy (meV) | Entropy (k) | Cv (k) | Cv (J/(g K)) |
| --- | --- | --- | --- | --- | --- |
| 0 | 18.66 | 18.66 | 0.0000 | 0.0000 | 0.0000 |
| 30 | 18.10 | 19.75 | 0.6370 | 1.0727 | 0.0802 |
| 40 | 17.40 | 20.84 | 0.9989 | 1.4449 | 0.1080 |
| 50 | 16.38 | 22.22 | 1.3534 | 1.7304 | 0.1293 |
| 75 | 12.58 | 26.50 | 2.1524 | 2.1960 | 0.1641 |
| 100 | 7.20 | 31.54 | 2.8237 | 2.4601 | 0.1838 |
| 125 | 0.49 | 37.02 | 3.3911 | 2.6189 | 0.1957 |
| 150 | −7.35 | 42.78 | 3.8781 | 2.7193 | 0.2032 |
| 200 | −25.85 | 54.77 | 4.6778 | 2.8318 | 0.2116 |
| 250 | −47.43 | 67.10 | 5.3165 | 2.8889 | 0.2159 |
| 300 | −71.51 | 79.63 | 5.8463 | 2.9214 | 0.2183 |
| 350 | −97.70 | 92.26 | 6.2983 | 2.9416 | 0.2198 |
| 400 | −125.70 | 104.97 | 6.6920 | 2.9549 | 0.2208 |
| 450 | −155.30 | 117.72 | 7.0406 | 2.9641 | 0.2215 |
| 500 | −186.32 | 130.50 | 7.3533 | 2.9708 | 0.2220 |
| 600 | −252.10 | 156.15 | 7.8958 | 2.9795 | 0.2227 |
| 700 | −322.17 | 181.85 | 8.3555 | 2.9848 | 0.2231 |
| 800 | −395.93 | 207.58 | 8.7543 | 2.9883 | 0.2233 |
| 900 | −472.91 | 233.34 | 9.1064 | 2.9907 | 0.2235 |
| 1000 | −552.77 | 259.12 | 9.4216 | 2.9924 | 0.2236 |

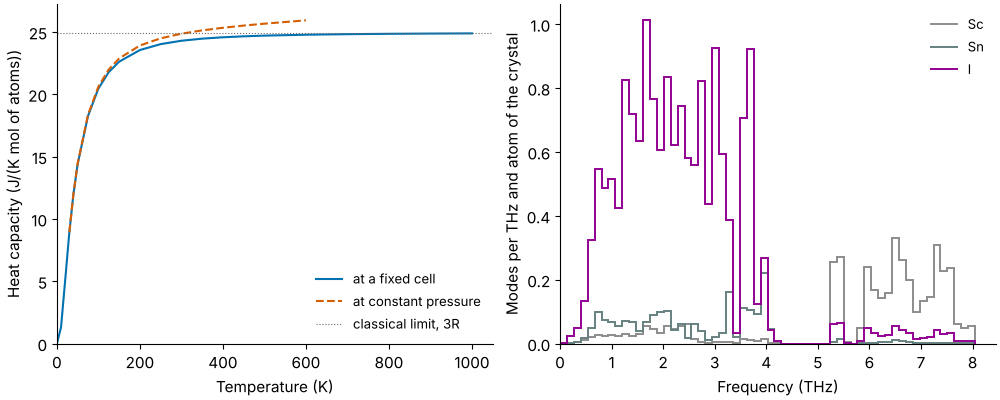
The lattice's heat capacity in F1 (left), and the density of the phonons from which it comes, divided among the elements by their shares of each mode's kinetic energy (right). The curve at constant pressure ends before the strain from warming passes 1.7% in the mean or 3% in one direction.

### Stiffness

The cell was strained by ±0.6% in each of the six Voigt directions, with shears as engineering strains, and its atoms were relaxed each time. x, y and z are the Cartesian axes in which the conventional cell's unit vectors are a = (1.000, 0.000, 0.000), b = (0.458, 0.889, 0.000), c = (0.218, 0.117, 0.969). Stresses are in GPa, and positive in tension.

| Strain | xx | yy | zz | yz | xz | xy | Energy (meV/atom) | Largest shift (Å) |
| --- | --- | --- | --- | --- | --- | --- | --- | --- |
| +xx | 0.181 | 0.037 | 0.053 | −0.005 | −0.007 | −0.011 | 0.130 | 0.014 |
| −xx | −0.189 | −0.039 | −0.055 | 0.005 | 0.009 | 0.013 | 0.134 | 0.014 |
| +yy | 0.036 | 0.116 | 0.045 | 0.004 | −0.005 | 0.001 | 0.084 | 0.012 |
| −yy | −0.040 | −0.128 | −0.047 | −0.003 | 0.006 | −0.002 | 0.090 | 0.012 |
| +zz | 0.052 | 0.044 | 0.188 | −0.026 | 0.009 | 0.009 | 0.135 | 0.015 |
| −zz | −0.055 | −0.048 | −0.198 | 0.026 | −0.010 | −0.010 | 0.141 | 0.014 |
| +yz | −0.005 | 0.002 | −0.027 | 0.046 | 0.009 | −0.008 | 0.033 | 0.009 |
| −yz | 0.005 | −0.004 | 0.025 | −0.047 | −0.010 | 0.007 | 0.033 | 0.009 |
| +xz | −0.009 | −0.006 | 0.009 | 0.009 | 0.054 | −0.003 | 0.038 | 0.010 |
| −xz | 0.008 | 0.005 | −0.010 | −0.010 | −0.054 | 0.003 | 0.038 | 0.011 |
| +xy | −0.012 | 0.000 | 0.009 | −0.008 | −0.002 | 0.038 | 0.027 | 0.012 |
| −xy | 0.011 | −0.003 | −0.010 | 0.007 | 0.003 | −0.035 | 0.025 | 0.012 |

Each column of the stiffness is the difference between two such stresses over 0.012. So C₁₁ = (0.181 − (−0.189))/0.012 = 30.8 GPa. Making the matrix symmetric and giving it the relaxed structure's symmetry changes no entry by more than 0.1 GPa.

| C (GPa) | xx | yy | zz | yz | xz | xy |
| --- | --- | --- | --- | --- | --- | --- |
| xx | 30.8 | 6.3 | 8.9 | −0.8 | −1.4 | −1.9 |
| yy | 6.3 | 20.4 | 7.6 | 0.5 | −0.9 | 0.2 |
| zz | 8.9 | 7.6 | 32.2 | −4.3 | 1.6 | 1.6 |
| yz | −0.8 | 0.5 | −4.3 | 7.7 | 1.6 | −1.3 |
| xz | −1.4 | −0.9 | 1.6 | 1.6 | 9.0 | −0.5 |
| xy | −1.9 | 0.2 | 1.6 | −1.3 | −0.5 | 6.1 |

Its least eigenvalue is 5.1 GPa, so it resists every strain. Its inverse is the compliance S, and one over the sum of S's upper left nine entries is the static bulk modulus under even pressure, 13.5 GPa.

### Grüneisen parameters

The force constants were calculated again in each of the twelve strained cells. A mode with eigenvector e and angular frequency ω then has γᵢ = −⟨e|∂D/∂εᵢ|e⟩/(2ω²) = −∂ln ω/∂εᵢ, where D is the dynamical matrix, and its volume parameter is the mean of γ along x, y and z. The optical modes at Γ are these. Modes within 0.005 THz share their mean. No separate long-range electric term is added to the phonons, so the splitting of longitudinal from transverse optical modes is missing at Γ and rough near it.

| Mode | THz | Mostly | γ xx | γ yy | γ zz | γ volume |
| --- | --- | --- | --- | --- | --- | --- |
| 4 | 0.59 | I 82% | 2.80 | 2.32 | 2.09 | 2.40 |
| 5 | 0.61 | I 82% | 4.27 | 2.80 | 0.85 | 2.64 |
| 6 | 0.72 | I 86% | 2.63 | 2.31 | 3.31 | 2.75 |
| 7 | 0.80 | I 93% | 1.02 | 3.03 | 5.02 | 3.02 |
| 8 | 0.98 | I 72% | −0.21 | 0.46 | 2.48 | 0.91 |
| 9 | 1.18 | I 89% | 1.07 | 1.71 | 3.15 | 1.98 |
| 10 | 1.23 | I 90% | 0.73 | 1.18 | 2.27 | 1.39 |
| 11 | 1.31 | I 84% | 1.04 | 0.99 | 0.40 | 0.81 |
| 12 | 1.34 | I 99% | 1.33 | 1.45 | 1.16 | 1.31 |
| 13 | 1.36 | I 97% | 1.21 | 1.03 | 1.62 | 1.29 |
| 14 | 1.45 | I 81% | 0.66 | 1.01 | 3.16 | 1.61 |
| 15 | 1.48 | I 93% | 1.14 | 0.58 | 1.79 | 1.17 |
| 16 | 1.52 | I 93% | 1.09 | 0.84 | 2.53 | 1.49 |
| 17 | 1.61 | I 89% | 1.44 | 0.90 | 1.34 | 1.23 |
| 18 | 1.68 | I 84% | 1.06 | 0.93 | 1.41 | 1.13 |
| 19 | 1.72 | I 95% | 1.85 | 1.47 | 0.84 | 1.39 |
| 20 | 1.75 | I 87% | 1.54 | 0.78 | 0.57 | 0.96 |
| 21 | 1.79 | I 90% | 1.53 | 1.11 | 0.77 | 1.14 |
| 22 | 1.91 | I 68% | 1.01 | 1.34 | 2.36 | 1.57 |
| 23 | 2.01 | I 70% | 1.83 | 1.34 | 3.35 | 2.17 |
| 24 | 2.03 | I 84% | 1.85 | 1.26 | 1.24 | 1.45 |
| 25 | 2.06 | I 76% | 0.77 | 0.32 | 1.06 | 0.71 |
| 26 | 2.14 | I 88% | 0.37 | 0.45 | 1.40 | 0.74 |
| 27 | 2.17 | I 93% | 0.99 | 1.48 | 0.56 | 1.01 |
| 28 | 2.23 | I 86% | 1.19 | 1.14 | 1.73 | 1.35 |
| 29 | 2.32 | I 83% | 0.31 | 0.61 | 0.55 | 0.49 |
| 30 | 2.35 | I 79% | 0.80 | 0.95 | 2.13 | 1.30 |
| 31 | 2.40 | I 92% | 0.76 | 1.75 | 0.27 | 0.92 |
| 32 | 2.44 | I 88% | 0.69 | 0.67 | 0.46 | 0.61 |
| 33 | 2.53 | I 89% | 0.35 | 0.86 | 0.33 | 0.52 |
| 34 | 2.57 | I 89% | 0.67 | 0.69 | 0.26 | 0.54 |
| 35 | 2.68 | I 86% | 0.94 | 0.45 | 0.79 | 0.73 |
| 36 | 2.70 | I 93% | 1.14 | 0.81 | 0.33 | 0.76 |
| 37 | 2.70 | I 97% | 1.14 | 0.81 | 0.33 | 0.76 |
| 38 | 2.71 | I 89% | 0.91 | 0.61 | 0.87 | 0.80 |
| 39 | 2.78 | I 99% | 0.95 | 0.50 | 0.41 | 0.62 |
| 40 | 2.97 | I 98% | 1.41 | 0.28 | 0.45 | 0.71 |
| 41 | 2.98 | I 94% | 1.26 | 0.40 | 0.68 | 0.78 |
| 42 | 3.03 | I 95% | 0.63 | 0.41 | 1.11 | 0.72 |
| 43 | 3.04 | I 96% | 0.98 | 0.62 | 0.77 | 0.79 |
| 44 | 3.09 | I 98% | 1.29 | 0.42 | 0.10 | 0.60 |
| 45 | 3.13 | I 71% | 0.91 | 0.50 | 0.73 | 0.71 |
| 46 | 3.25 | I 74% | 0.99 | 0.46 | 0.66 | 0.70 |
| 47 | 3.52 | I 52% | 0.66 | 0.38 | 0.82 | 0.62 |
| 48 | 3.60 | I 55% | 0.67 | 0.37 | 0.81 | 0.62 |
| 49 | 3.62 | I 96% | 0.47 | 0.70 | 0.31 | 0.49 |
| 50 | 3.63 | I 99% | 0.58 | 0.67 | 0.35 | 0.54 |
| 51 | 3.68 | I 100% | 0.46 | 0.67 | 0.55 | 0.56 |
| 52 | 3.73 | I 100% | 0.49 | 0.30 | 0.59 | 0.46 |
| 53 | 3.91 | I 63% | 0.37 | 0.28 | 0.15 | 0.27 |
| 54 | 3.99 | I 51% | 0.36 | 0.37 | 0.17 | 0.30 |
| 55 | 5.26 | Sc 81% | 0.83 | 0.42 | 0.49 | 0.58 |
| 56 | 5.33 | Sc 79% | 1.04 | 0.25 | 0.64 | 0.64 |
| 57 | 5.92 | Sc 82% | 0.17 | 0.45 | 0.71 | 0.44 |
| 58 | 6.26 | Sc 81% | 0.78 | 0.34 | 0.46 | 0.52 |
| 59 | 6.27 | Sc 84% | 0.80 | 0.44 | 0.37 | 0.54 |
| 60 | 6.43 | Sc 84% | 0.64 | 0.27 | 0.44 | 0.45 |
| 61 | 6.45 | Sc 80% | 0.79 | 0.16 | 0.43 | 0.46 |
| 62 | 6.65 | Sc 85% | 0.53 | 0.37 | 0.54 | 0.48 |
| 63 | 7.16 | Sc 87% | 0.26 | 0.42 | 0.39 | 0.36 |
| 64 | 7.38 | Sc 88% | 0.45 | 0.25 | 0.77 | 0.49 |
| 65 | 7.42 | Sc 87% | 0.33 | 0.33 | 0.46 | 0.37 |
| 66 | 7.62 | Sc 87% | 0.60 | 0.02 | 0.54 | 0.39 |

Over the whole mesh, with the branches numbered by frequency at each wave vector:

| Branch | Range (THz) | Mean γ | Its standard deviation | Heat capacity at 300 K (k) | Mostly |
| --- | --- | --- | --- | --- | --- |
| 1 | 0.09i to 0.75 | 2.38 | 0.59 | 0.992 | I 81% |
| 2 | 0.10 to 0.80 | 2.40 | 0.53 | 0.999 | I 81% |
| 3 | 0.20 to 0.86 | 2.40 | 0.54 | 0.999 | I 82% |
| 4 | 0.44 to 0.94 | 2.37 | 0.51 | 0.999 | I 82% |
| 5 | 0.57 to 1.00 | 2.21 | 0.57 | 0.998 | I 83% |
| 6 | 0.65 to 1.05 | 2.23 | 0.54 | 0.998 | I 85% |
| 7 | 0.81 to 1.14 | 2.05 | 0.66 | 0.998 | I 86% |
| 8 | 0.92 to 1.21 | 1.71 | 0.61 | 0.998 | I 83% |
| 9 | 0.99 to 1.26 | 1.73 | 0.32 | 0.997 | I 86% |
| 10 | 1.19 to 1.34 | 1.48 | 0.22 | 0.997 | I 89% |
| 11 | 1.24 to 1.42 | 1.15 | 0.21 | 0.996 | I 87% |
| 12 | 1.27 to 1.44 | 1.26 | 0.20 | 0.996 | I 89% |
| 13 | 1.31 to 1.48 | 1.36 | 0.19 | 0.996 | I 89% |
| 14 | 1.36 to 1.50 | 1.32 | 0.23 | 0.996 | I 89% |
| 15 | 1.43 to 1.58 | 1.32 | 0.17 | 0.995 | I 90% |
| 16 | 1.52 to 1.65 | 1.25 | 0.16 | 0.995 | I 92% |
| 17 | 1.57 to 1.71 | 1.16 | 0.16 | 0.994 | I 91% |
| 18 | 1.60 to 1.76 | 1.21 | 0.16 | 0.994 | I 89% |
| 19 | 1.65 to 1.81 | 1.21 | 0.17 | 0.994 | I 88% |
| 20 | 1.68 to 1.83 | 1.22 | 0.15 | 0.994 | I 87% |
| 21 | 1.70 to 1.87 | 1.37 | 0.19 | 0.993 | I 85% |
| 22 | 1.75 to 1.91 | 1.47 | 0.22 | 0.993 | I 81% |
| 23 | 1.79 to 2.03 | 1.38 | 0.23 | 0.992 | I 84% |
| 24 | 1.85 to 2.03 | 1.42 | 0.21 | 0.992 | I 83% |
| 25 | 1.95 to 2.11 | 1.16 | 0.32 | 0.991 | I 83% |
| 26 | 1.99 to 2.15 | 1.35 | 0.29 | 0.991 | I 83% |
| 27 | 2.02 to 2.20 | 1.06 | 0.26 | 0.991 | I 87% |
| 28 | 2.04 to 2.25 | 1.11 | 0.25 | 0.990 | I 85% |
| 29 | 2.15 to 2.35 | 0.86 | 0.24 | 0.989 | I 88% |
| 30 | 2.21 to 2.38 | 0.83 | 0.23 | 0.989 | I 88% |
| 31 | 2.26 to 2.44 | 0.87 | 0.22 | 0.988 | I 87% |
| 32 | 2.30 to 2.46 | 0.83 | 0.17 | 0.988 | I 87% |
| 33 | 2.45 to 2.56 | 0.53 | 0.09 | 0.987 | I 88% |
| 34 | 2.48 to 2.59 | 0.55 | 0.08 | 0.986 | I 88% |
| 35 | 2.59 to 2.69 | 0.78 | 0.14 | 0.985 | I 89% |
| 36 | 2.60 to 2.71 | 0.95 | 0.05 | 0.985 | I 87% |
| 37 | 2.70 to 2.80 | 0.64 | 0.08 | 0.984 | I 97% |
| 38 | 2.72 to 2.83 | 0.66 | 0.07 | 0.984 | I 95% |
| 39 | 2.78 to 2.92 | 0.64 | 0.04 | 0.983 | I 97% |
| 40 | 2.89 to 3.00 | 0.71 | 0.05 | 0.982 | I 96% |
| 41 | 2.95 to 3.03 | 0.71 | 0.07 | 0.981 | I 97% |
| 42 | 2.98 to 3.06 | 0.78 | 0.05 | 0.981 | I 98% |
| 43 | 3.04 to 3.17 | 0.70 | 0.06 | 0.980 | I 97% |
| 44 | 3.07 to 3.22 | 0.66 | 0.03 | 0.979 | I 97% |
| 45 | 3.15 to 3.32 | 0.70 | 0.06 | 0.978 | I 71% |
| 46 | 3.21 to 3.45 | 0.75 | 0.07 | 0.977 | I 68% |
| 47 | 3.48 to 3.60 | 0.42 | 0.08 | 0.974 | I 72% |
| 48 | 3.55 to 3.63 | 0.45 | 0.04 | 0.973 | I 93% |
| 49 | 3.57 to 3.69 | 0.44 | 0.06 | 0.972 | I 92% |
| 50 | 3.62 to 3.70 | 0.48 | 0.05 | 0.972 | I 91% |
| 51 | 3.65 to 3.76 | 0.47 | 0.08 | 0.971 | I 82% |
| 52 | 3.71 to 3.86 | 0.38 | 0.08 | 0.970 | I 78% |
| 53 | 3.86 to 3.97 | 0.30 | 0.05 | 0.968 | I 57% |
| 54 | 3.92 to 4.29 | 0.34 | 0.05 | 0.966 | Sn 49% |
| 55 | 5.23 to 5.46 | 0.54 | 0.04 | 0.941 | Sc 79% |
| 56 | 5.33 to 5.52 | 0.56 | 0.05 | 0.940 | Sc 78% |
| 57 | 5.82 to 6.25 | 0.48 | 0.04 | 0.927 | Sc 83% |
| 58 | 5.96 to 6.31 | 0.49 | 0.04 | 0.924 | Sc 82% |
| 59 | 6.23 to 6.67 | 0.46 | 0.04 | 0.916 | Sc 84% |
| 60 | 6.30 to 6.72 | 0.47 | 0.04 | 0.914 | Sc 82% |
| 61 | 6.46 to 7.02 | 0.43 | 0.03 | 0.910 | Sc 83% |
| 62 | 6.59 to 7.13 | 0.41 | 0.06 | 0.906 | Sc 84% |
| 63 | 6.97 to 7.37 | 0.43 | 0.05 | 0.897 | Sc 87% |
| 64 | 7.20 to 7.43 | 0.40 | 0.04 | 0.893 | Sc 87% |
| 65 | 7.40 to 7.66 | 0.48 | 0.05 | 0.888 | Sc 88% |
| 66 | 7.47 to 8.05 | 0.43 | 0.06 | 0.882 | Sc 87% |

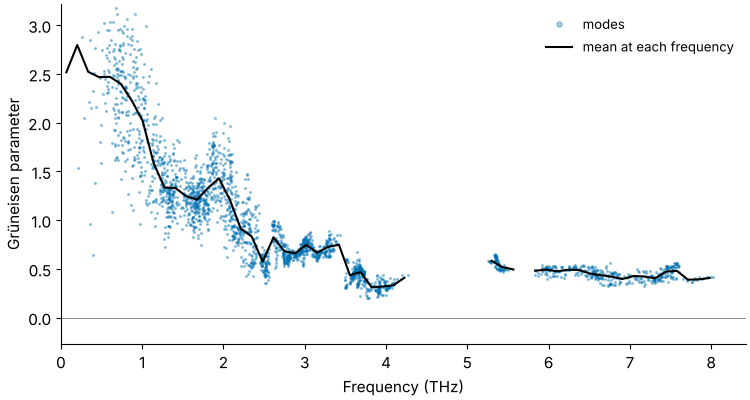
The volume Grüneisen parameters of 2,500 modes of F1 picked at random from the mesh, of which 11 lie outside the plot. A positive one softens as the crystal swells. Modes with a negative one hold 0.0% of the heat capacity at 300 K.

### Expansion to first order

Warming at a fixed cell builds up a thermal pressure, positive in compression, whose slope with temperature is Σ c·γᵢ/V over the modes, where c is a mode's heat capacity. Letting the cell yield turns that into α = S·Σ c·γ/V. At 300 K, Cv = 2.9214 k per atom and V = 38.187 Å³ per atom, so Cv/V = 1.0562 MPa/K.

| Direction | γ, weighted by heat capacity | Thermal pressure's slope (MPa/K) | α (10⁻⁶/K) |
| --- | --- | --- | --- |
| xx | 1.004 | 1.061 | 20.47 |
| yy | 0.955 | 1.009 | 34.21 |
| zz | 1.064 | 1.124 | 22.69 |
| yz | −0.036 | −0.038 | 7.83 |
| xz | −0.057 | −0.060 | −5.74 |
| xy | −0.028 | −0.030 | −4.34 |

The first three add up to a volume coefficient of 77.4×10⁻⁶/K, and the shears are engineering strains. The tensor's principal values are 18.5, 22.9, 36.0×10⁻⁶/K. Zero-point motion alone swells the static cell by 0.39% in volume. The heat capacity at constant pressure adds T·V·α·C·α, which is 0.0680 k per atom at 300 K.

| T (K) | γ = αBV/Cv | α along a (10⁻⁶/K) | along b | along c | α volume | Volume over the static one (%) | Cp (J/(K mol of atoms)) |
| --- | --- | --- | --- | --- | --- | --- | --- |
| 30 | 1.452 | 8.63 | 17.13 | 11.72 | 41.76 | 0.451 | 8.935 |
| 40 | 1.315 | 11.33 | 20.53 | 14.43 | 50.96 | 0.498 | 12.047 |
| 50 | 1.233 | 13.30 | 22.76 | 16.25 | 57.19 | 0.552 | 14.439 |
| 75 | 1.121 | 16.29 | 25.84 | 18.84 | 66.03 | 0.708 | 18.362 |
| 100 | 1.068 | 17.87 | 27.32 | 20.17 | 70.44 | 0.879 | 20.611 |
| 125 | 1.038 | 18.79 | 28.14 | 20.92 | 72.93 | 1.058 | 21.984 |
| 150 | 1.021 | 19.36 | 28.63 | 21.39 | 74.44 | 1.243 | 22.871 |
| 200 | 1.002 | 19.98 | 29.16 | 21.90 | 76.09 | 1.620 | 23.909 |
| 250 | 0.993 | 20.30 | 29.42 | 22.16 | 76.91 | 2.002 | 24.485 |
| 300 | 0.988 | 20.48 | 29.56 | 22.31 | 77.38 | 2.388 | 24.855 |
| 350 | 0.985 | 20.59 | 29.65 | 22.40 | 77.66 | 2.776 | 25.122 |
| 400 | 0.983 | 20.66 | 29.71 | 22.46 | 77.85 | 3.165 | 25.331 |
| 450 | 0.981 | 20.71 | 29.75 | 22.50 | 77.98 | 3.554 | 25.506 |
| 500 | 0.980 | 20.74 | 29.78 | 22.53 | 78.08 | 3.945 | 25.659 |
| 600 | 0.979 | 20.79 | 29.82 | 22.56 | 78.20 | 4.726 | 25.928 |

Under 30 K the mesh is too coarse for the few modes that count. By 700 K the strain from warming has passed 1.7% in the mean or 3% in one direction, and a theory of first order gives no value.

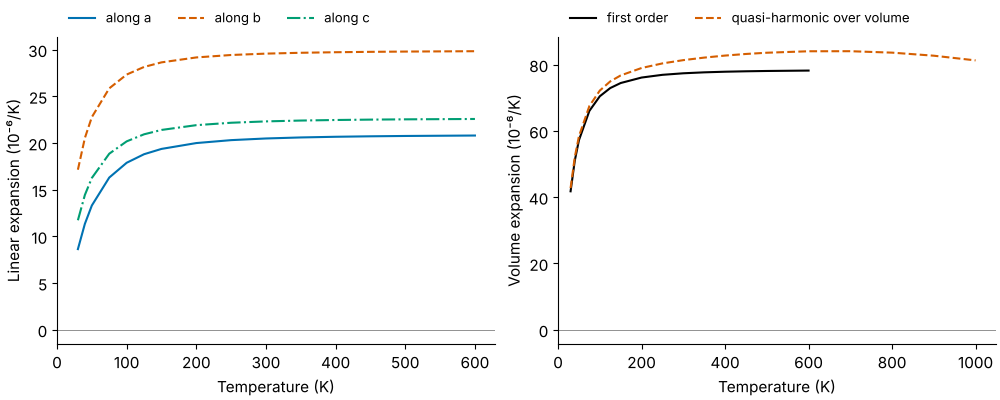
The coefficients of thermal expansion of F1, along the conventional cell's axes to first order (left) and of its volume (right). The first-order curves end before the strain from warming passes 1.7% in the mean or 3% in one direction. The quasi-harmonic curve ends where its least free energy leaves the volumes in the fit, or at 1,000 K.

### The quasi-harmonic approximation over volume

At each of these volumes the cell's shape and the atoms were relaxed in the static potential, and the phonons were calculated again. Energies are in meV per atom, the static one being measured from the static minimum.

| Change (%) | Volume (Å³/atom) | Static energy | Static pressure (GPa) | Lowest mode (THz) | Mean (THz) | Phonons' free energy at 0 K | 300 K | 600 K | 900 K | In the fit |
| --- | --- | --- | --- | --- | --- | --- | --- | --- | --- | --- |
| −3.5 | 36.850 | 2.20 | 0.559 | 0.07i | 3.088 | 19.16 | −68.61 | −246.37 | −464.34 | yes |
| −2.0 | 37.423 | 0.68 | 0.297 | 0.08i | 3.052 | 18.93 | −69.90 | −248.91 | −468.14 | yes |
| −1.0 | 37.805 | 0.16 | 0.141 | 0.08i | 3.030 | 18.79 | −70.72 | −250.52 | −470.56 | yes |
| 0.0 | 38.187 | 0.00 | 0.000 | 0.09i | 3.008 | 18.66 | −71.51 | −252.10 | −472.91 | yes |
| 1.0 | 38.569 | 0.15 | −0.128 | 0.09i | 2.988 | 18.54 | −72.26 | −253.57 | −475.12 | yes |
| 2.0 | 38.951 | 0.60 | −0.245 | 0.09i | 2.971 | 18.43 | −72.97 | −254.98 | −477.22 | yes |
| 3.5 | 39.523 | 1.76 | −0.398 | 0.11i | 2.946 | 18.28 | −74.02 | −257.05 | −480.32 | yes |
| 5.0 | 40.096 | 3.42 | −0.526 | 0.10i | 2.924 | 18.14 | −74.99 | −258.98 | −483.21 | yes |
| 7.0 | 40.860 | 6.27 | −0.662 | 0.11i | 2.898 | 17.98 | −76.23 | −261.44 | −486.89 | yes |
| 9.5 | 41.815 | 10.58 | −0.778 | 0.12i | 2.872 | 17.82 | −77.62 | −264.18 | −490.98 | yes |

Modes that are imaginary or under 0.1 THz are left out of the sums, and take their entropy with them. So the fit uses the longest run of volumes round the static one in which a real lowest mode keeps a third of its frequency, the share that is left out changes by under 0.05%, the cell relaxed, and the results lie on smooth curves.

The static energy is fitted by a third-order Birch–Murnaghan curve, which gives the calculated pressures within 0.01 GPa, and the phonons' free energy by a parabola, which misses it at 300 K by at most 0.022 meV per atom. Their sum F is least at the equilibrium volume. There B = V·∂²F/∂V², α = (∂s/∂V)/B with s the entropy, and Cp = Cv + T·V·B·α².

| T (K) | Volume (Å³/atom) | B (GPa) | α volume (10⁻⁶/K) | The same to first order | Cp (J/(K mol of atoms)) |
| --- | --- | --- | --- | --- | --- |
| 0 | 38.3297 | 13.4 | 0.0 | 0.0 | 0.000 |
| 50 | 38.3917 | 13.2 | 58.4 | 57.2 | 14.479 |
| 75 | 38.4538 | 13.1 | 67.5 | 66.0 | 18.397 |
| 100 | 38.5208 | 12.9 | 72.2 | 70.4 | 20.642 |
| 125 | 38.5915 | 12.8 | 74.9 | 72.9 | 22.011 |
| 150 | 38.6648 | 12.6 | 76.7 | 74.4 | 22.894 |
| 200 | 38.8162 | 12.3 | 79.0 | 76.1 | 23.924 |
| 250 | 38.9713 | 12.1 | 80.4 | 76.9 | 24.492 |
| 300 | 39.1289 | 11.8 | 81.3 | 77.4 | 24.854 |
| 350 | 39.2890 | 11.5 | 82.1 | 77.7 | 25.112 |
| 400 | 39.4516 | 11.3 | 82.7 | 77.9 | 25.311 |
| 450 | 39.6154 | 11.0 | 83.2 | 78.0 | 25.473 |
| 500 | 39.7805 | 10.8 | 83.6 | 78.1 | 25.611 |
| 600 | 40.1156 | 10.4 | 84.0 | 78.2 | 25.840 |
| 700 | 40.4544 | 10.0 | 84.0 | none | 26.024 |
| 800 | 40.7957 | 9.7 | 83.6 | none | 26.173 |
| 900 | 41.1357 | 9.4 | 82.7 | none | 26.293 |
| 1000 | 41.4745 | 9.1 | 81.3 | none | 26.383 |

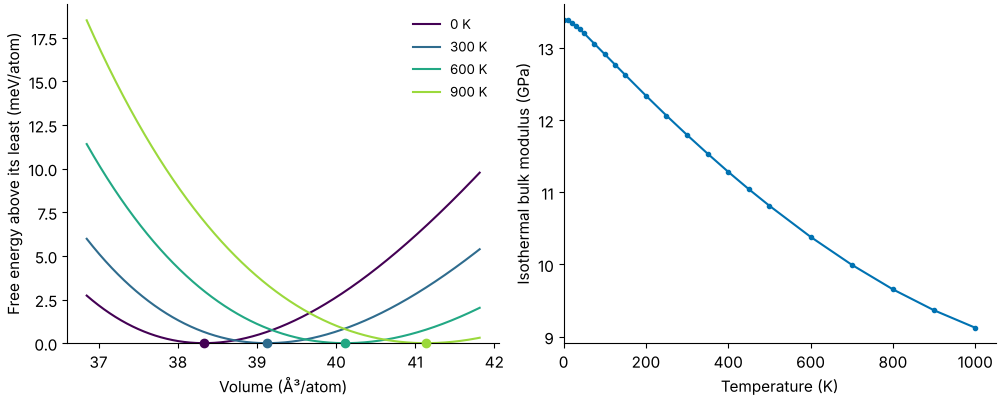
The fitted quasi-harmonic free energy of F1 against volume, each curve measured from its own lowest value, with a dot on each minimum that lies inside the range (left). The bulk modulus is the curvature at the minimum (right).

### Error bars

The first-order calculation was repeated with a supercell of 484 atoms, a mesh of 10×8×4 and strains of ±1.0%. Its lowest mode is 0.06i THz. At 300 K the two runs give the following.

| Run | α along a (10⁻⁶/K) | along b | along c | α volume | γ = αBV/Cv | Static B (GPa) | Cp (J/(K mol of atoms)) | Entropy (J/(K mol of atoms)) |
| --- | --- | --- | --- | --- | --- | --- | --- | --- |
| Main | 20.48 | 29.56 | 22.31 | 77.38 | 0.99 | 13.48 | 24.85 | 48.61 |
| Repeated | 20.70 | 31.80 | 22.00 | 77.37 | 0.99 | 13.51 | 24.85 | 48.63 |

The fit over volume was repeated without an outer volume.

| Fit | B (GPa) | α volume (10⁻⁶/K) |
| --- | --- | --- |
| All volumes | 11.79 | 81.35 |
| Without the smallest | 11.81 | 81.08 |
| Without the largest | 11.89 | 80.55 |

The potential was tested against r²SCAN+rVV10 in a cell of 22 atoms of F1, at rest and with every atom moved at random by about 0.06 Å along each axis, one way and then the opposite way. The part of the forces that changes sign is harmonic, and the part that keeps its sign is anharmonic.

| Part | DFT's rms force (eV/Å) | The potential's over DFT's, by least squares | Rms miss |
| --- | --- | --- | --- |
| Harmonic | 0.2406 | 0.99 | 4% |
| Anharmonic | 0.0406 | 0.99 | 5% |

Scaling each set of constants to match DFT gives a further row. The expansion goes as the cubic constants over the square of the harmonic ones, γ as their plain ratio, B as the harmonic ones, and the entropy as −1.5R times their logarithm.

| Value | Source | Arithmetic | Change |
| --- | --- | --- | --- |
| Volume expansion, first order (10⁻⁶/K) | supercell, mesh and strain | 77.37 − 77.38 | −0.01 |
| Volume expansion, first order (10⁻⁶/K) | the two theories | 81.35 − 77.38 | 3.97 |
| Volume expansion, first order (10⁻⁶/K) | the potential against DFT | 77.38 × (0.99²/0.99 − 1) | −0.77 |
| Volume expansion, quasi-harmonic over volume (10⁻⁶/K) | the two theories | 77.38 − 81.35 | −3.97 |
| Volume expansion, quasi-harmonic over volume (10⁻⁶/K) | the fit's range | 80.55 − 81.35 | −0.80 |
| Volume expansion, quasi-harmonic over volume (10⁻⁶/K) | the potential against DFT | 81.35 × (0.99²/0.99 − 1) | −0.81 |
| Grüneisen parameter, αBV/Cv | supercell, mesh and strain | 0.99 − 0.99 | 0.00 |
| Grüneisen parameter, αBV/Cv | the two theories | 3.97 × 0.0128, which is BV/Cv in 10⁶ K | 0.05 |
| Grüneisen parameter, αBV/Cv | the potential against DFT | 0.99 × (0.99/0.99 − 1) | 0.00 |
| Cp (J/(K mol of atoms)) | supercell, mesh and strain | 24.85 − 24.85 | 0.00 |
| Cp (J/(K mol of atoms)) | the expansion's bar | 2 × 4.04/77.38 × 0.57, which is Cp − Cv | 0.06 |
| Vibrational entropy (J/(K mol of atoms)) | supercell, mesh and strain | 48.63 − 48.61 | 0.02 |
| Vibrational entropy (J/(K mol of atoms)) | the potential against DFT | 1.5R × ln 0.99 | −0.13 |
| Static bulk modulus (GPa) | supercell, mesh and strain | 13.51 − 13.48 | 0.03 |
| Static bulk modulus (GPa) | the potential against DFT | 13.48 × (1/0.99 − 1) | 0.14 |
| Bulk modulus, quasi-harmonic over volume (GPa) | the fit's range | 11.89 − 11.79 | 0.10 |
| Bulk modulus, quasi-harmonic over volume (GPa) | the potential against DFT | 11.79 × (1/0.99 − 1) | 0.12 |

A value's bar is the root of the sum of the squares of its changes, and at least one in the last place that is printed.

## The polymorph's values

| At 300 K | Value | Error bar | The bar covers |
| --- | --- | --- | --- |
| Volume expansion, first order (10⁻⁶/K) | 77.4 | ±4.0 | supercell, mesh and strain; the two theories; the potential against DFT |
| Volume expansion, quasi-harmonic over volume (10⁻⁶/K) | 81.3 | ±4.1 | the two theories; the fit's range; the potential against DFT |
| Grüneisen parameter, αBV/Cv | 0.99 | ±0.05 | supercell, mesh and strain; the two theories; the potential against DFT |
| Cp (J/(K mol of atoms)) | 24.85 | ±0.06 | supercell, mesh and strain; the expansion's bar |
| Vibrational entropy (J/(K mol of atoms)) | 48.61 | ±0.13 | supercell, mesh and strain; the potential against DFT |
| Static bulk modulus (GPa) | 13.5 | ±0.1 | supercell, mesh and strain; the potential against DFT |
| Bulk modulus, quasi-harmonic over volume (GPa) | 11.8 | ±0.2 | the fit's range; the potential against DFT |
| Cp (J/(g K)) | 0.223 | ±0.001 | supercell, mesh and strain; the expansion's bar |
| Debye temperature of the hot limit, from the mean square frequency (K) | 221 | not calculated | nothing |

The linear expansion of F1 at 300 K, to first order and in 10⁻⁶/K, is:

| Run | Along a | Along b | Along c | Least principal value | Middle | Greatest |
| --- | --- | --- | --- | --- | --- | --- |
| Main | 20.5 | 29.6 | 22.3 | 18.5 | 22.9 | 36.0 |
| Repeated with other settings | 20.7 | 31.8 | 22.0 | 18.2 | 23.1 | 36.1 |

As a test, six supercells were drawn from the harmonic phonons' own distribution of displacements, with zero-point motion. This is the rms force that the harmonic constants miss in them, as a share of the whole, at the first of 100, 300 and 600 K where it passes 40%. The test's supercell is smaller than the phonons', and has harmonic constants of its own. A large share need not shift an element's mean frequency much.

| T (K) | All atoms of F1 | Sc | Sn | I |
| --- | --- | --- | --- | --- |
| 600 | 37% | 34% | 44% | 36% |

No bar covers anharmonicity beyond the quasi-harmonic level or the functional's error. The test against DFT enters only as overall ratios of the forces in a fixed cell, and strains nothing, so the potential's error can be far over these bars, most of all in the bulk modulus. With the force constants interpolated between the supercell's own wave vectors, F1 has imaginary modes down to 0.12i THz, which are left out of any sum that meets them. At q = (−1/18, −1/9, 1/9) in the conventional cell's reciprocal axes, interpolation gives 0.12i THz, and a supercell that holds that wave vector gives 0.20 THz. So that mode is an artefact of the interpolation. For Sn in F1 44% of the rms force isn't harmonic at 600 K, so that element's motion is rough from there. No separate long-range electric term is added to the phonons, so the splitting of longitudinal from transverse optical modes is missing at Γ and rough near it. Values above room temperature assume that the phase survives.
